# The search for the structures of Ca9Ge4Kr5O27

The nominal charges in Ca9Ge4Kr5O27 are Ca +2, Ge +4, Kr +4 and O -2. A search relaxed 39820 starts, in cells of up to 45 atoms, and found 5320 distinct states, numbered from the lowest. These energies come from a learned interatomic potential, not from DFT, and are for static structures at zero pressure. They are in meV per atom above the lowest state. A structure is given by its space group, its conventional cell in Å and degrees, and one atom of each site, with its Wyckoff position and fractional coordinates. Wave vectors and meshes refer to the primitive cell that was calculated, which isn't always the one printed. An atom's neighbours are those within 1.2 times the distance of its nearest, with each distance scaled by the two atoms' covalent radii, and any within the sum of those radii.

## The course of the search

Of the states, 106 lie within 5 meV/atom of the lowest, 214 within 10, 443 within 25, 1050 within 50 and 2894 within 100. After the first search, 3 more lineages each began from starts of their own, and then all were merged. Before the merger the first search ended at +1.3 meV/atom, and the others at +19.8, +22.4 and +46.4. No start reached the lowest state directly: it came from changing or reordering another, so a lower state may well exist. Within 50 meV/atom of it, starts reached 1050 states, 700 of them only once and 65 twice. By the Chao1 estimate about 3707 more in that range were missed.

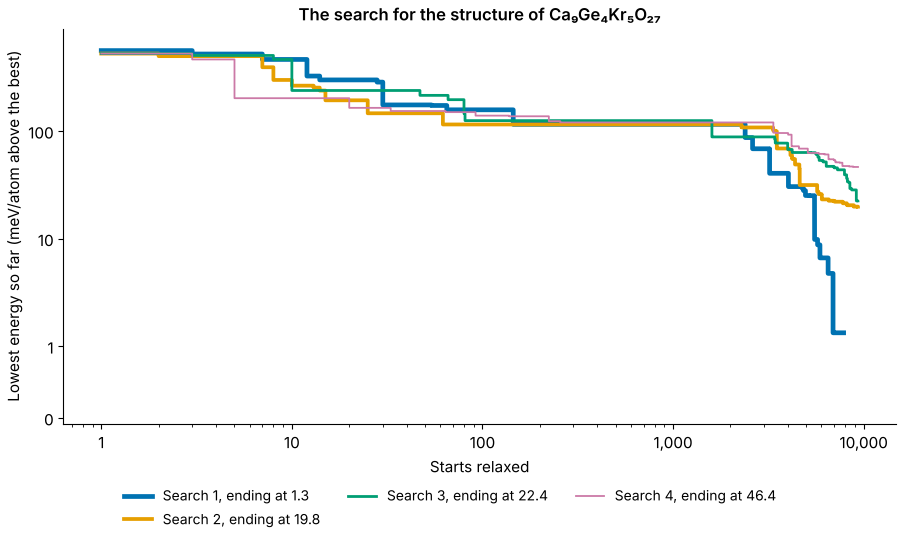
The lowest energy against the number of starts in 4 independent searches, which ended at 1.3, 19.8, 22.4 and 46.4 meV/atom above the lowest state. They were then merged, and 3,960 more starts, not shown, lowered it by 1.3 meV/atom. The energy axis is linear up to 1 meV/atom and logarithmic above.

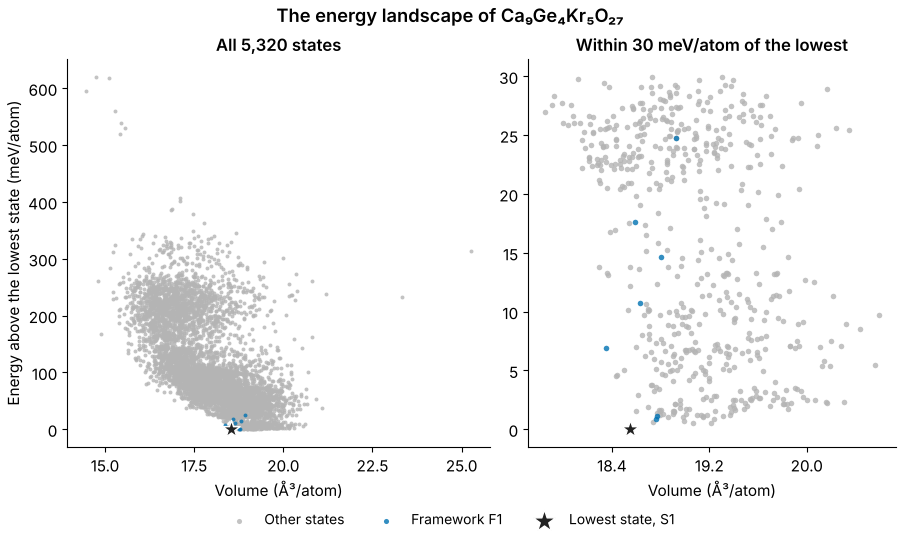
The energy and volume of the 5,320 states that the search relaxed fully, of which 569 lie within 30 meV/atom of the lowest. The lowest, S1, has space group P1 and 18.55 Å³/atom. Only the lower starts were followed to the end, so high states are under-counted. A framework's colour marks any state that loosely matches its geometry, in a cell of any size.

## The low-lying structures

S1, with 45 atoms in the cell that was calculated:
P1; a 5.785, b 8.298, c 17.643, α 92.9, β 99.1, γ 91.3
Ca 0.876 0.040 0.237
Ca 0.190 0.773 0.389
Ca 0.491 0.138 0.339
Ca 0.174 0.114 0.502
Ca 0.151 0.398 0.177
Ca 0.677 0.584 0.286
Ca 0.711 0.438 0.474
Ca 0.693 0.745 0.089
Ca 0.146 0.056 0.063
Ge 0.288 0.831 0.204
Ge 0.088 0.341 0.373
Ge 0.700 0.851 0.425
Ge 0.644 0.315 0.145
Kr 0.073 0.561 0.973
Kr 0.535 0.772 0.800
Kr 0.010 0.487 0.747
Kr 0.060 0.098 0.850
Kr 0.488 0.160 0.677
O 0.586 0.985 0.972
O 0.755 0.872 0.329
O 0.354 0.309 0.433
O 0.610 0.289 0.241
O 0.032 0.864 0.139
O 0.515 0.914 0.163
O 0.503 0.560 0.595
O 0.887 0.259 0.571
O 0.232 0.931 0.288
O 0.547 0.353 0.927
O 0.368 0.286 0.089
O 0.324 0.629 0.221
O 0.573 0.354 0.860
O 0.473 0.975 0.446
O 0.974 0.873 0.481
O 0.029 0.902 0.666
O 0.413 0.894 0.993
O 0.767 0.515 0.151
O 0.844 0.831 0.646
O 0.053 0.369 0.561
O 0.793 0.912 0.986
O 0.559 0.656 0.415
O 0.986 0.535 0.377
O 0.873 0.195 0.123
O 0.135 0.265 0.283
O 0.876 0.223 0.408
O 0.361 0.664 0.592
Ca has 5 to 7 O at 2.19–2.73 Å (uncounted ones from 2.73); Ge has 4 O at 1.72–1.79 Å; O–O contacts of 1.20–1.35 Å.
Volume 18.55 Å³/atom. Energy 0.0 meV/atom.
By those neighbours, the Ca polyhedra share corners, edges and faces with one another and form sheets; no two Ge share an anion; no two Kr share an anion. All the bonds between cations and anions together form isolated groups and sheets.

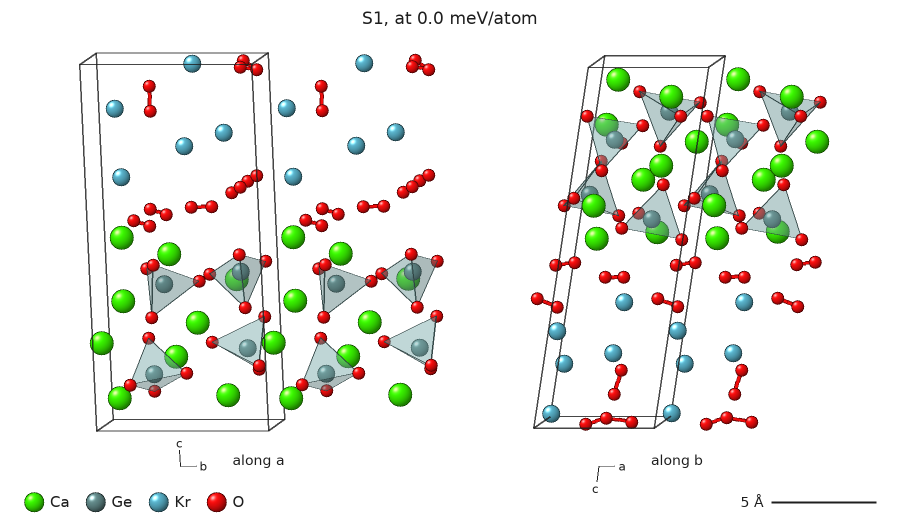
S1, at 0.0 meV/atom, seen along a (left) and along b (right), with its conventional cell outlined. Polyhedra are drawn round Ge, and the bonds of Ca are left out.

S2, with 45 atoms in the cell that was calculated:
P1; a 5.777, b 8.288, c 18.069, α 88.7, β 89.9, γ 88.6
Ca 0.873 0.966 0.764
Ca 0.112 0.255 0.617
Ca 0.438 0.882 0.665
Ca 0.042 0.933 0.507
Ca 0.177 0.597 0.820
Ca 0.650 0.428 0.717
Ca 0.593 0.604 0.535
Ca 0.763 0.236 0.907
Ca 0.224 0.917 0.932
Ge 0.302 0.168 0.795
Ge 0.018 0.685 0.632
Ge 0.605 0.184 0.582
Ge 0.684 0.674 0.853
Kr 0.759 0.563 0.256
Kr 0.745 0.022 0.199
Kr 0.234 0.303 0.133
Kr 0.261 0.766 0.113
Kr 0.256 0.903 0.335
O 0.710 0.976 0.018
O 0.708 0.147 0.675
O 0.255 0.727 0.574
O 0.601 0.716 0.760
O 0.080 0.124 0.859
O 0.552 0.081 0.834
O 0.339 0.506 0.417
O 0.721 0.799 0.440
O 0.205 0.081 0.715
O 0.775 0.577 0.042
O 0.436 0.692 0.906
O 0.327 0.373 0.778
O 0.730 0.439 0.031
O 0.368 0.063 0.562
O 0.853 0.171 0.528
O 0.832 0.192 0.361
O 0.527 0.070 0.998
O 0.807 0.475 0.846
O 0.627 0.215 0.370
O 0.891 0.687 0.450
O 0.911 0.052 0.006
O 0.469 0.377 0.592
O 0.914 0.492 0.629
O 0.924 0.791 0.874
O 0.107 0.747 0.718
O 0.788 0.809 0.598
O 0.197 0.402 0.420
Ca has 5 to 7 O at 2.19–2.73 Å (uncounted ones from 2.72); Ge has 4 O at 1.72–1.79 Å; O–O contacts of 1.20–1.35 Å.
Volume 19.22 Å³/atom. Energy +0.5 meV/atom.
By those neighbours, the Ca polyhedra share corners, edges and faces with one another and form sheets; no two Ge share an anion; no two Kr share an anion. All the bonds between cations and anions together form isolated groups and sheets.

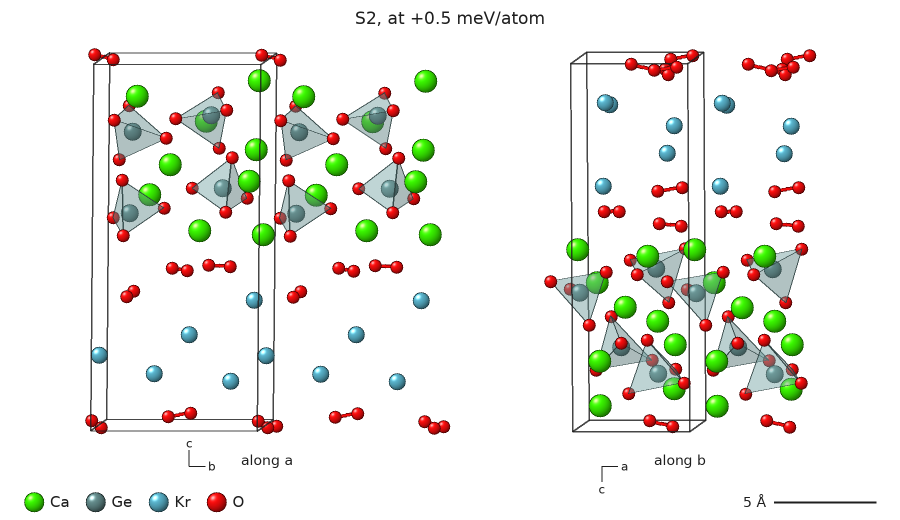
S2, at +0.5 meV/atom, seen along a (left) and along b (right), with its conventional cell outlined. Polyhedra are drawn round Ge, and the bonds of Ca are left out.

S3, with 45 atoms in the cell that was calculated:
P1; a 5.779, b 8.296, c 18.453, α 101.1, β 98.1, γ 91.4
Ca 0.489 0.002 0.251
Ca 0.796 0.783 0.399
Ca 0.101 0.132 0.350
Ca 0.776 0.158 0.509
Ca 0.767 0.341 0.193
Ca 0.288 0.560 0.298
Ca 0.318 0.474 0.482
Ca 0.310 0.661 0.108
Ca 0.767 0.964 0.082
Ge 0.901 0.783 0.219
Ge 0.697 0.345 0.383
Ge 0.305 0.870 0.434
Ge 0.261 0.248 0.161
Kr 0.712 0.453 0.006
Kr 0.686 0.020 0.901
Kr 0.124 0.765 0.797
Kr 0.161 0.323 0.866
Kr 0.555 0.985 0.686
O 0.212 0.861 0.992
O 0.365 0.862 0.340
O 0.961 0.332 0.442
O 0.223 0.252 0.255
O 0.646 0.797 0.156
O 0.128 0.854 0.178
O 0.048 0.221 0.646
O 0.638 0.430 0.758
O 0.843 0.909 0.301
O 0.658 0.433 0.567
O 0.492 0.121 0.140
O 0.939 0.586 0.235
O 0.490 0.327 0.576
O 0.078 0.001 0.454
O 0.578 0.910 0.489
O 0.129 0.651 0.600
O 0.036 0.780 0.012
O 0.988 0.202 0.107
O 0.979 0.748 0.595
O 0.105 0.356 0.683
O 0.416 0.791 0.006
O 0.165 0.673 0.424
O 0.594 0.540 0.387
O 0.384 0.450 0.167
O 0.747 0.242 0.296
O 0.483 0.238 0.417
O 0.589 0.555 0.736
Ca has 5 to 7 O at 2.19–2.73 Å (uncounted ones from 2.72); Ge has 4 O at 1.72–1.79 Å; O–O contacts of 1.20–1.35 Å.
Volume 19.07 Å³/atom. Energy +0.6 meV/atom.
By those neighbours, the Ca polyhedra share corners, edges and faces with one another and form sheets; no two Ge share an anion; no two Kr share an anion. All the bonds between cations and anions together form isolated groups and sheets.

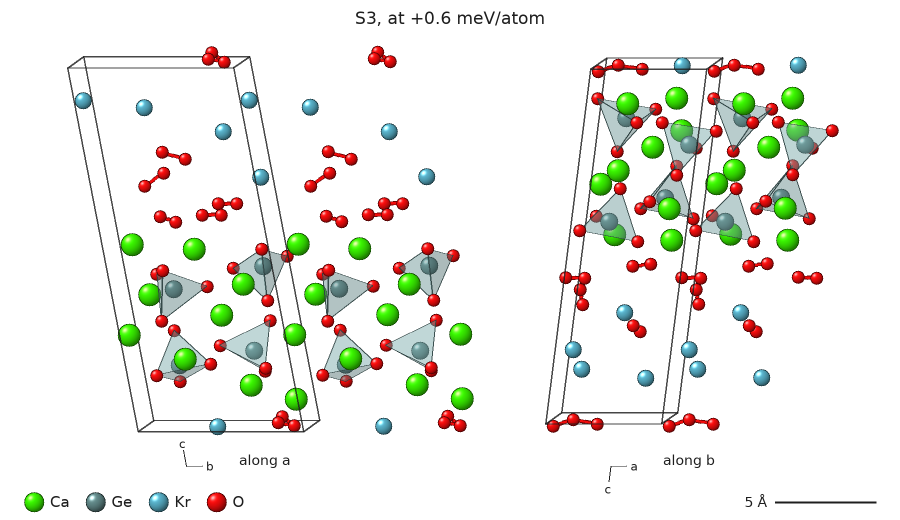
S3, at +0.6 meV/atom, seen along a (left) and along b (right), with its conventional cell outlined. Polyhedra are drawn round Ge, and the bonds of Ca are left out.

S4, with 45 atoms in the cell that was calculated:
P1; a 5.785, b 8.299, c 17.833, α 96.2, β 97.6, γ 91.2
Ca 0.866 0.083 0.232
Ca 0.168 0.835 0.383
Ca 0.473 0.194 0.333
Ca 0.142 0.189 0.495
Ca 0.145 0.434 0.173
Ca 0.663 0.633 0.280
Ca 0.684 0.511 0.467
Ca 0.693 0.771 0.086
Ca 0.151 0.078 0.061
Ge 0.279 0.870 0.200
Ge 0.068 0.401 0.367
Ge 0.675 0.917 0.418
Ge 0.641 0.347 0.141
Kr 0.102 0.581 0.981
Kr 0.566 0.353 0.881
Kr 0.016 0.471 0.756
Kr 0.980 0.876 0.667
Kr 0.470 0.184 0.659
O 0.600 0.995 0.970
O 0.737 0.927 0.323
O 0.330 0.376 0.427
O 0.600 0.333 0.237
O 0.027 0.896 0.136
O 0.508 0.949 0.159
O 0.472 0.616 0.650
O 0.850 0.344 0.564
O 0.217 0.980 0.283
O 0.084 0.163 0.910
O 0.370 0.311 0.086
O 0.315 0.671 0.217
O 0.056 0.074 0.851
O 0.447 0.043 0.440
O 0.944 0.946 0.474
O 0.537 0.882 0.799
O 0.423 0.908 0.990
O 0.763 0.548 0.147
O 0.515 0.750 0.820
O 0.019 0.451 0.554
O 0.803 0.921 0.983
O 0.535 0.721 0.408
O 0.965 0.595 0.371
O 0.872 0.225 0.119
O 0.122 0.314 0.278
O 0.853 0.288 0.402
O 0.471 0.653 0.587
Ca has 5 to 7 O at 2.19–2.72 Å (uncounted ones from 2.74); Ge has 4 O at 1.72–1.79 Å; O–O contacts of 1.20–1.35 Å.
Volume 18.73 Å³/atom. Energy +0.6 meV/atom.
By those neighbours, the Ca polyhedra share corners, edges and faces with one another and form sheets; no two Ge share an anion; no two Kr share an anion. All the bonds between cations and anions together form isolated groups and sheets.

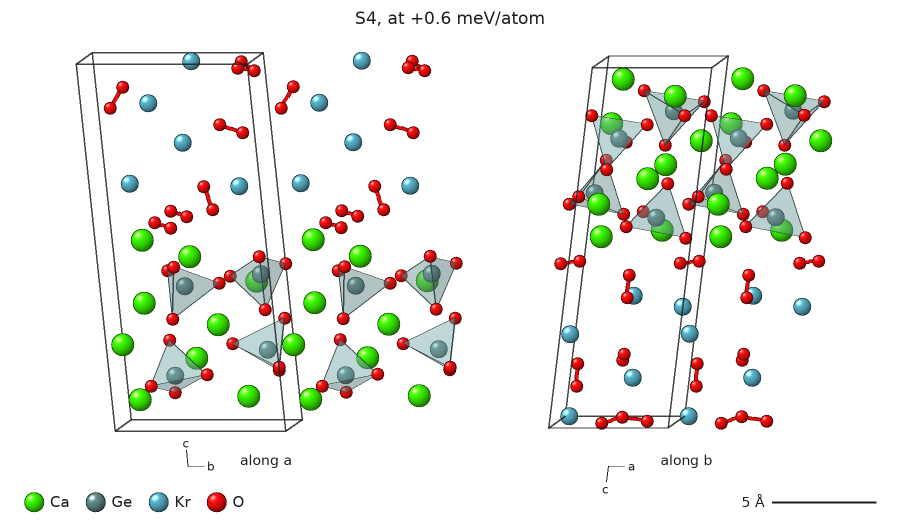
S4, at +0.6 meV/atom, seen along a (left) and along b (right), with its conventional cell outlined. Polyhedra are drawn round Ge, and the bonds of Ca are left out.

S5, with 45 atoms in the cell that was calculated:
P1; a 5.778, b 8.298, c 18.455, α 102.7, β 97.5, γ 91.4
Ca 0.494 0.999 0.253
Ca 0.796 0.790 0.402
Ca 0.102 0.136 0.353
Ca 0.771 0.171 0.512
Ca 0.775 0.335 0.195
Ca 0.291 0.561 0.301
Ca 0.314 0.486 0.485
Ca 0.319 0.650 0.109
Ca 0.778 0.951 0.084
Ge 0.907 0.779 0.221
Ge 0.697 0.351 0.386
Ge 0.304 0.879 0.437
Ge 0.269 0.240 0.163
Kr 0.722 0.435 0.007
Kr 0.705 0.997 0.903
Kr 0.151 0.752 0.797
Kr 0.173 0.295 0.865
Kr 0.545 0.009 0.691
O 0.225 0.843 0.993
O 0.367 0.866 0.343
O 0.959 0.341 0.445
O 0.227 0.250 0.257
O 0.654 0.789 0.158
O 0.135 0.848 0.180
O 0.041 0.228 0.648
O 0.638 0.465 0.758
O 0.846 0.909 0.303
O 0.651 0.450 0.571
O 0.500 0.112 0.142
O 0.944 0.583 0.237
O 0.482 0.344 0.580
O 0.076 0.011 0.457
O 0.574 0.922 0.492
O 0.115 0.667 0.602
O 0.048 0.762 0.014
O 0.998 0.191 0.109
O 0.968 0.767 0.598
O 0.114 0.360 0.687
O 0.429 0.774 0.008
O 0.164 0.681 0.427
O 0.594 0.546 0.390
O 0.392 0.443 0.169
O 0.750 0.243 0.299
O 0.482 0.247 0.420
O 0.662 0.521 0.825
Ca has 5 to 7 O at 2.19–2.73 Å (uncounted ones from 2.72); Ge has 4 O at 1.72–1.79 Å; O–O contacts of 1.20–1.35 Å.
Volume 18.99 Å³/atom. Energy +0.7 meV/atom.
By those neighbours, the Ca polyhedra share corners, edges and faces with one another and form sheets; no two Ge share an anion; no two Kr share an anion. All the bonds between cations and anions together form isolated groups and sheets.

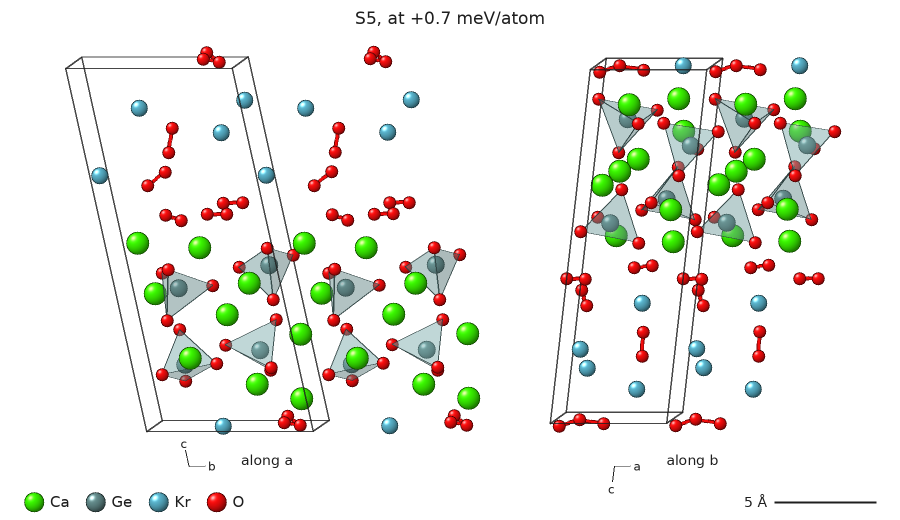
S5, at +0.7 meV/atom, seen along a (left) and along b (right), with its conventional cell outlined. Polyhedra are drawn round Ge, and the bonds of Ca are left out.

S6, with 45 atoms in the cell that was calculated:
P1; a 5.778, b 8.300, c 18.228, α 97.2, β 92.8, γ 91.5
Ca 0.079 0.920 0.242
Ca 0.867 0.243 0.389
Ca 0.532 0.859 0.341
Ca 0.956 0.947 0.498
Ca 0.768 0.539 0.185
Ca 0.312 0.393 0.289
Ca 0.399 0.611 0.471
Ca 0.163 0.158 0.100
Ca 0.705 0.832 0.072
Ge 0.645 0.116 0.211
Ge 0.958 0.670 0.374
Ge 0.379 0.180 0.424
Ge 0.255 0.609 0.153
Kr 0.771 0.310 0.986
Kr 0.276 0.708 0.742
Kr 0.784 0.412 0.776
Kr 0.263 0.146 0.845
Kr 0.750 0.979 0.666
O 0.207 0.878 0.985
O 0.259 0.123 0.332
O 0.730 0.725 0.432
O 0.352 0.672 0.246
O 0.854 0.055 0.146
O 0.385 0.022 0.173
O 0.691 0.538 0.587
O 0.289 0.828 0.565
O 0.756 0.046 0.291
O 0.415 0.576 0.913
O 0.494 0.615 0.100
O 0.627 0.324 0.228
O 0.585 0.664 0.928
O 0.620 0.064 0.444
O 0.142 0.180 0.478
O 0.214 0.221 0.656
O 0.391 0.978 0.009
O 0.134 0.412 0.160
O 0.350 0.319 0.637
O 0.115 0.715 0.555
O 0.006 0.952 0.998
O 0.515 0.371 0.414
O 0.063 0.478 0.377
O 0.011 0.720 0.132
O 0.854 0.711 0.287
O 0.193 0.801 0.407
O 0.829 0.431 0.582
Ca has 5 to 7 O at 2.19–2.75 Å (uncounted ones from 2.78); Ge has 4 O at 1.73–1.79 Å; O–O contacts of 1.20–1.35 Å.
Volume 19.24 Å³/atom. Energy +0.9 meV/atom.
By those neighbours, the Ca polyhedra share corners, edges and faces with one another and form sheets; no two Ge share an anion; no two Kr share an anion. All the bonds between cations and anions together form isolated groups and sheets.

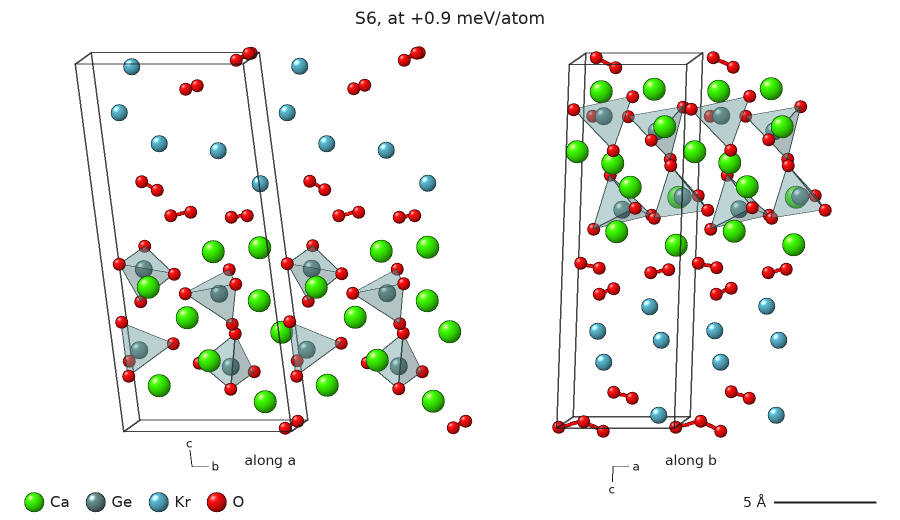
S6, at +0.9 meV/atom, seen along a (left) and along b (right), with its conventional cell outlined. Polyhedra are drawn round Ge, and the bonds of Ca are left out.

S7, with 45 atoms in the cell that was calculated:
P1; a 5.778, b 8.297, c 17.830, α 92.3, β 98.6, γ 91.3
Ca 0.880 0.049 0.237
Ca 0.188 0.779 0.388
Ca 0.492 0.145 0.338
Ca 0.168 0.117 0.500
Ca 0.158 0.408 0.179
Ca 0.680 0.592 0.286
Ca 0.708 0.443 0.471
Ca 0.701 0.757 0.092
Ca 0.159 0.069 0.067
Ge 0.292 0.841 0.205
Ge 0.088 0.347 0.372
Ge 0.697 0.856 0.423
Ge 0.652 0.327 0.146
Kr 0.062 0.565 0.974
Kr 0.554 0.723 0.822
Kr 0.027 0.441 0.754
Kr 0.067 0.028 0.831
Kr 0.486 0.116 0.670
O 0.598 0.998 0.975
O 0.757 0.880 0.328
O 0.353 0.313 0.432
O 0.613 0.298 0.242
O 0.038 0.876 0.141
O 0.519 0.927 0.164
O 0.488 0.537 0.649
O 0.878 0.262 0.568
O 0.234 0.938 0.288
O 0.508 0.341 0.915
O 0.378 0.300 0.091
O 0.331 0.639 0.221
O 0.599 0.290 0.862
O 0.470 0.979 0.444
O 0.969 0.876 0.479
O 0.101 0.795 0.656
O 0.424 0.907 0.996
O 0.776 0.526 0.153
O 0.891 0.800 0.653
O 0.047 0.370 0.559
O 0.805 0.927 0.990
O 0.557 0.661 0.413
O 0.986 0.541 0.376
O 0.882 0.207 0.125
O 0.138 0.273 0.284
O 0.874 0.229 0.407
O 0.485 0.576 0.584
Ca has 5 to 7 O at 2.19–2.72 Å (uncounted ones from 2.73); Ge has 4 O at 1.72–1.79 Å; O–O contacts of 1.20–1.35 Å.
Volume 18.76 Å³/atom. Energy +0.9 meV/atom.
By those neighbours, the Ca polyhedra share corners, edges and faces with one another and form sheets; no two Ge share an anion; no two Kr share an anion. All the bonds between cations and anions together form isolated groups and sheets.

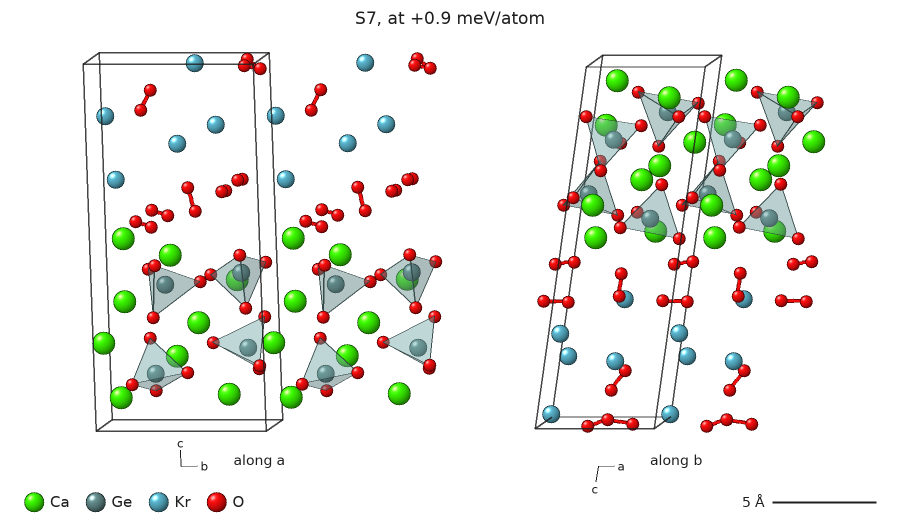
S7, at +0.9 meV/atom, seen along a (left) and along b (right), with its conventional cell outlined. Polyhedra are drawn round Ge, and the bonds of Ca are left out.

S8, with 45 atoms in the cell that was calculated:
P1; a 5.795, b 8.299, c 17.658, α 91.2, β 90.4, γ 91.2
Ca 0.879 0.035 0.237
Ca 0.123 0.756 0.387
Ca 0.447 0.125 0.337
Ca 0.054 0.089 0.498
Ca 0.181 0.398 0.178
Ca 0.657 0.575 0.285
Ca 0.605 0.416 0.470
Ca 0.763 0.751 0.091
Ca 0.235 0.061 0.067
Ge 0.302 0.828 0.205
Ge 0.029 0.326 0.370
Ge 0.616 0.832 0.422
Ge 0.690 0.316 0.146
Kr 0.228 0.593 0.000
Kr 0.793 0.398 0.747
Kr 0.300 0.723 0.795
Kr 0.260 0.193 0.876
Kr 0.306 0.096 0.663
O 0.724 0.999 0.973
O 0.713 0.860 0.327
O 0.267 0.289 0.430
O 0.613 0.283 0.242
O 0.075 0.867 0.142
O 0.545 0.915 0.163
O 0.343 0.525 0.591
O 0.738 0.231 0.566
O 0.210 0.922 0.288
O 0.763 0.354 0.947
O 0.440 0.290 0.092
O 0.333 0.625 0.222
O 0.721 0.494 0.940
O 0.380 0.954 0.443
O 0.864 0.850 0.477
O 0.832 0.858 0.666
O 0.539 0.911 0.995
O 0.808 0.516 0.152
O 0.702 0.751 0.645
O 0.908 0.341 0.556
O 0.921 0.923 0.989
O 0.481 0.638 0.413
O 0.925 0.520 0.374
O 0.930 0.198 0.124
O 0.118 0.257 0.282
O 0.801 0.206 0.405
O 0.205 0.631 0.588
Ca has 5 to 7 O at 2.19–2.72 Å (uncounted ones from 2.76); Ge has 4 O at 1.72–1.79 Å; O–O contacts of 1.20–1.35 Å.
Volume 18.86 Å³/atom. Energy +1.0 meV/atom.
By those neighbours, the Ca polyhedra share corners, edges and faces with one another and form sheets; no two Ge share an anion; no two Kr share an anion. All the bonds between cations and anions together form isolated groups and sheets.

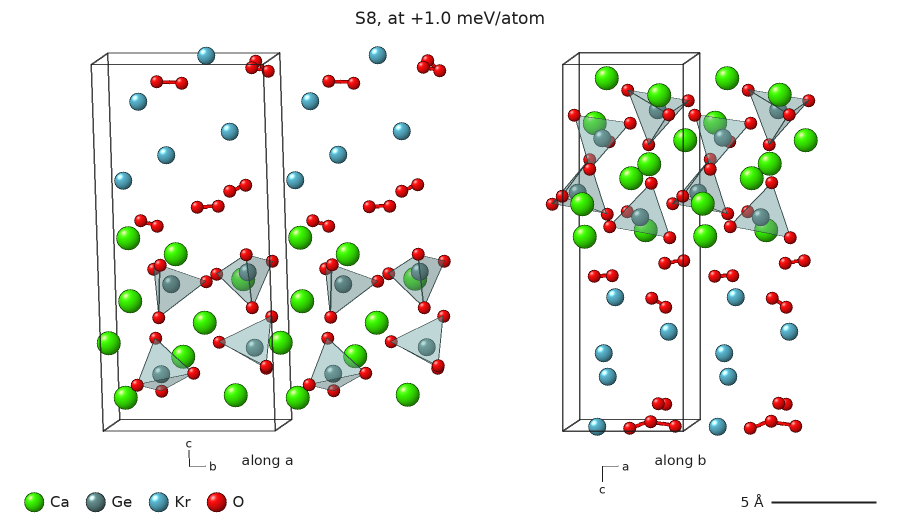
S8, at +1.0 meV/atom, seen along a (left) and along b (right), with its conventional cell outlined. Polyhedra are drawn round Ge, and the bonds of Ca are left out.

S9, with 45 atoms in the cell that was calculated:
P1; a 5.780, b 8.296, c 17.985, α 88.2, β 89.8, γ 88.7
Ca 0.605 0.998 0.751
Ca 0.845 0.291 0.603
Ca 0.171 0.917 0.652
Ca 0.775 0.972 0.494
Ca 0.909 0.629 0.808
Ca 0.382 0.462 0.703
Ca 0.326 0.642 0.521
Ca 0.493 0.266 0.894
Ca 0.958 0.949 0.919
Ge 0.033 0.200 0.782
Ge 0.752 0.721 0.619
Ge 0.338 0.221 0.569
Ge 0.417 0.705 0.840
Kr 0.893 0.440 0.006
Kr 0.990 0.832 0.113
Kr 0.996 0.391 0.218
Kr 0.496 0.693 0.246
Kr 0.014 0.977 0.327
O 0.439 0.007 0.007
O 0.441 0.182 0.661
O 0.989 0.764 0.561
O 0.335 0.749 0.747
O 0.809 0.154 0.846
O 0.281 0.110 0.822
O 0.057 0.545 0.405
O 0.454 0.839 0.427
O 0.937 0.115 0.702
O 0.503 0.227 0.148
O 0.169 0.723 0.894
O 0.060 0.405 0.766
O 0.464 0.092 0.170
O 0.101 0.101 0.548
O 0.585 0.209 0.514
O 0.544 0.217 0.335
O 0.256 0.103 0.987
O 0.538 0.507 0.834
O 0.423 0.330 0.353
O 0.626 0.728 0.436
O 0.640 0.080 0.994
O 0.202 0.413 0.578
O 0.647 0.528 0.615
O 0.657 0.821 0.861
O 0.841 0.780 0.705
O 0.522 0.845 0.585
O 0.919 0.439 0.411
Ca has 5 to 7 O at 2.19–2.73 Å (uncounted ones from 2.72); Ge has 4 O at 1.72–1.79 Å; O–O contacts of 1.20–1.35 Å.
Volume 19.15 Å³/atom. Energy +1.1 meV/atom.
By those neighbours, the Ca polyhedra share corners, edges and faces with one another and form sheets; no two Ge share an anion; no two Kr share an anion. All the bonds between cations and anions together form isolated groups and sheets.

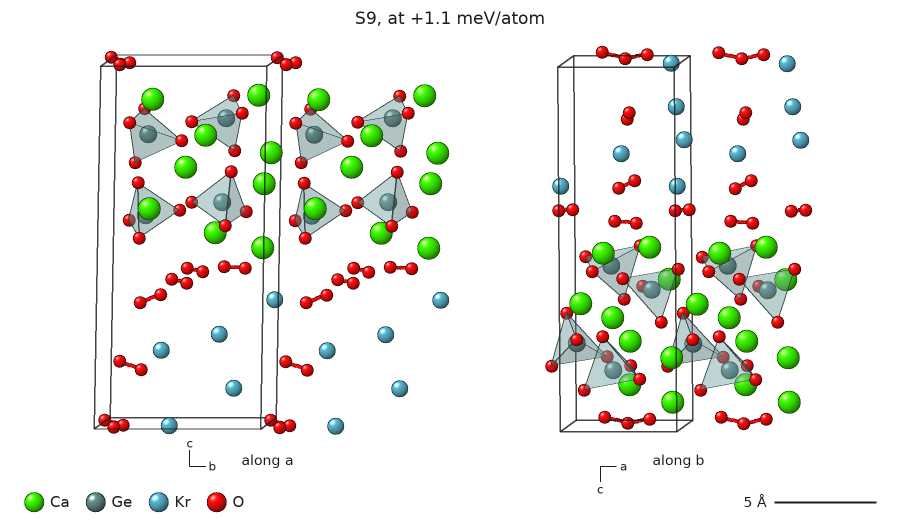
S9, at +1.1 meV/atom, seen along a (left) and along b (right), with its conventional cell outlined. Polyhedra are drawn round Ge, and the bonds of Ca are left out.

S10, with 45 atoms in the cell that was calculated:
P1; a 5.775, b 8.287, c 17.861, α 90.6, β 91.3, γ 91.5
Ca 0.948 0.895 0.249
Ca 0.718 0.183 0.399
Ca 0.387 0.811 0.348
Ca 0.796 0.857 0.508
Ca 0.636 0.528 0.189
Ca 0.170 0.358 0.296
Ca 0.240 0.529 0.479
Ca 0.058 0.174 0.104
Ca 0.568 0.862 0.086
Ge 0.522 0.099 0.217
Ge 0.807 0.613 0.380
Ge 0.228 0.110 0.432
Ge 0.124 0.608 0.158
Kr 0.074 0.429 0.957
Kr 0.100 0.999 0.849
Kr 0.586 0.711 0.911
Kr 0.112 0.585 0.753
Kr 0.603 0.284 0.802
O 0.579 0.169 0.002
O 0.121 0.074 0.338
O 0.575 0.653 0.439
O 0.212 0.647 0.253
O 0.756 0.057 0.159
O 0.282 0.001 0.173
O 0.489 0.417 0.600
O 0.985 0.079 0.662
O 0.618 0.014 0.300
O 0.120 0.720 0.574
O 0.883 0.726 0.136
O 0.477 0.302 0.229
O 0.945 0.609 0.564
O 0.465 0.989 0.454
O 0.986 0.096 0.487
O 0.585 0.841 0.645
O 0.764 0.074 0.002
O 0.368 0.628 0.104
O 0.464 0.930 0.680
O 0.622 0.307 0.596
O 0.384 0.087 0.019
O 0.362 0.303 0.421
O 0.912 0.420 0.384
O 0.002 0.409 0.165
O 0.711 0.676 0.293
O 0.040 0.736 0.415
O 0.100 0.203 0.663
Ca has 5 to 7 O at 2.19–2.70 Å (uncounted ones from 2.76); Ge has 4 O at 1.72–1.79 Å; O–O contacts of 1.20–1.35 Å.
Volume 18.98 Å³/atom. Energy +1.1 meV/atom.
By those neighbours, the Ca polyhedra share corners, edges and faces with one another and form sheets; no two Ge share an anion; no two Kr share an anion. All the bonds between cations and anions together form isolated groups and sheets.

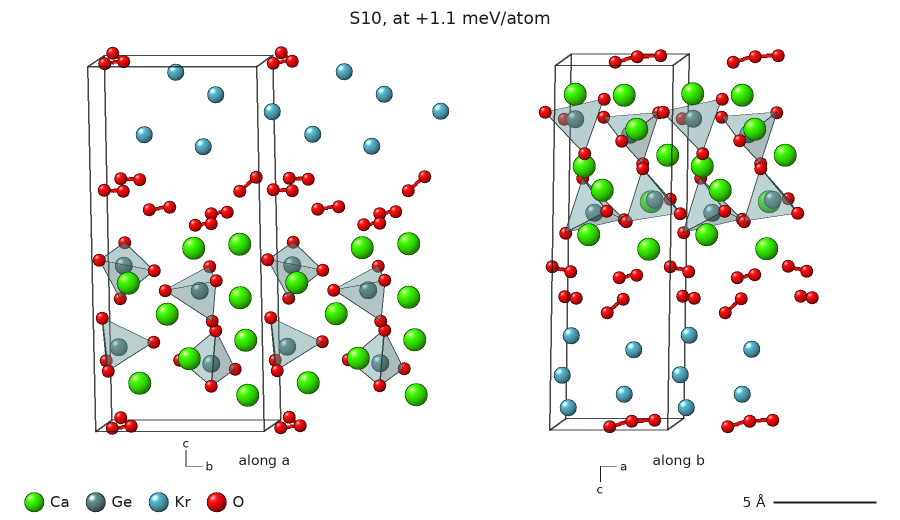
S10, at +1.1 meV/atom, seen along a (left) and along b (right), with its conventional cell outlined. Polyhedra are drawn round Ge, and the bonds of Ca are left out.

S11, with 45 atoms in the cell that was calculated:
P1; a 5.786, b 8.290, c 18.207, α 94.6, β 93.0, γ 91.3
Ca 0.853 0.556 0.238
Ca 0.116 0.300 0.385
Ca 0.434 0.661 0.337
Ca 0.063 0.647 0.493
Ca 0.147 0.912 0.182
Ca 0.638 0.105 0.285
Ca 0.611 0.969 0.466
Ca 0.719 0.253 0.096
Ca 0.177 0.566 0.071
Ge 0.276 0.346 0.207
Ge 0.021 0.866 0.369
Ge 0.615 0.379 0.419
Ge 0.650 0.828 0.150
Kr 0.153 0.138 0.876
Kr 0.670 0.869 0.767
Kr 0.634 0.390 0.800
Kr 0.179 0.676 0.892
Kr 0.383 0.118 0.616
O 0.649 0.487 0.984
O 0.703 0.395 0.327
O 0.267 0.837 0.427
O 0.583 0.806 0.243
O 0.044 0.376 0.143
O 0.520 0.426 0.168
O 0.491 0.556 0.628
O 0.888 0.307 0.638
O 0.192 0.451 0.287
O 0.707 0.880 0.965
O 0.393 0.797 0.097
O 0.306 0.145 0.224
O 0.666 0.022 0.974
O 0.381 0.504 0.440
O 0.870 0.404 0.474
O 0.927 0.906 0.551
O 0.469 0.399 0.005
O 0.773 0.028 0.156
O 0.757 0.797 0.561
O 0.986 0.438 0.647
O 0.851 0.414 0.997
O 0.478 0.184 0.409
O 0.917 0.061 0.373
O 0.886 0.706 0.129
O 0.095 0.785 0.284
O 0.796 0.751 0.403
O 0.353 0.658 0.616
Ca has 5 to 7 O at 2.19–2.72 Å (uncounted ones from 2.72); Ge has 4 O at 1.72–1.79 Å; O–O contacts of 1.20–1.35 Å.
Volume 19.31 Å³/atom. Energy +1.1 meV/atom.
By those neighbours, the Ca polyhedra share corners, edges and faces with one another and form sheets; no two Ge share an anion; no two Kr share an anion. All the bonds between cations and anions together form isolated groups and sheets.

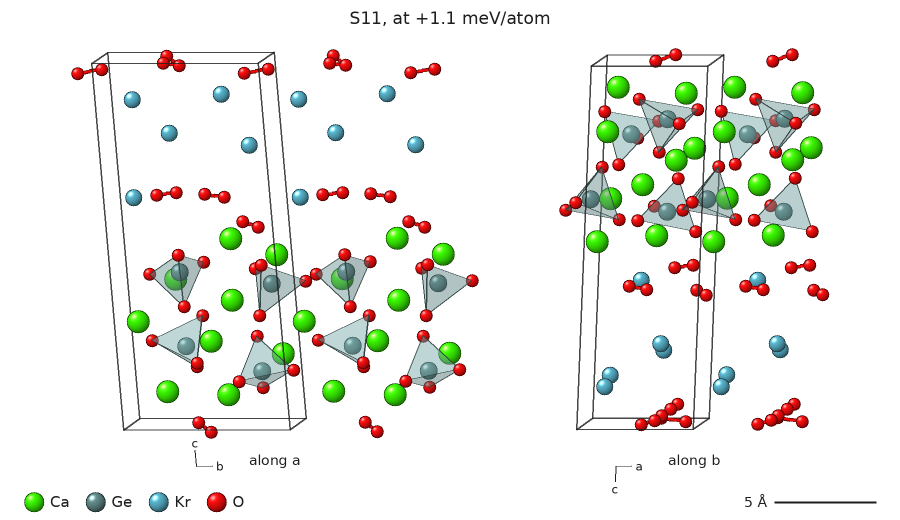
S11, at +1.1 meV/atom, seen along a (left) and along b (right), with its conventional cell outlined. Polyhedra are drawn round Ge, and the bonds of Ca are left out.

S12, with 45 atoms in the cell that was calculated:
P1; a 5.788, b 8.303, c 17.784, α 86.2, β 82.2, γ 88.7
Ca 0.399 0.035 0.766
Ca 0.220 0.769 0.615
Ca 0.874 0.134 0.665
Ca 0.337 0.112 0.504
Ca 0.072 0.394 0.826
Ca 0.642 0.578 0.717
Ca 0.771 0.436 0.532
Ca 0.450 0.737 0.912
Ca 0.970 0.047 0.936
Ge 0.959 0.825 0.798
Ge 0.306 0.338 0.632
Ge 0.743 0.848 0.580
Ge 0.549 0.307 0.857
Kr 0.969 0.548 0.028
Kr 0.823 0.025 0.165
Kr 0.306 0.718 0.196
Kr 0.782 0.433 0.246
Kr 0.139 0.106 0.340
O 0.448 0.973 0.028
O 0.602 0.867 0.676
O 0.093 0.306 0.573
O 0.669 0.282 0.762
O 0.157 0.857 0.862
O 0.697 0.909 0.840
O 0.080 0.546 0.410
O 0.682 0.260 0.436
O 0.088 0.927 0.715
O 0.452 0.343 0.069
O 0.774 0.279 0.912
O 0.937 0.624 0.781
O 0.355 0.296 0.130
O 0.988 0.972 0.559
O 0.518 0.871 0.525
O 0.599 0.869 0.342
O 0.640 0.883 0.007
O 0.433 0.508 0.851
O 0.713 0.753 0.360
O 0.506 0.370 0.445
O 0.254 0.900 0.014
O 0.875 0.653 0.590
O 0.415 0.531 0.627
O 0.299 0.188 0.880
O 0.181 0.262 0.721
O 0.549 0.219 0.598
O 0.201 0.658 0.417
Ca has 5 to 7 O at 2.19–2.73 Å (uncounted ones from 2.74); Ge has 4 O at 1.72–1.79 Å; O–O contacts of 1.20–1.35 Å.
Volume 18.77 Å³/atom. Energy +1.1 meV/atom.
By those neighbours, the Ca polyhedra share corners, edges and faces with one another and form sheets; no two Ge share an anion; no two Kr share an anion. All the bonds between cations and anions together form isolated groups and sheets.

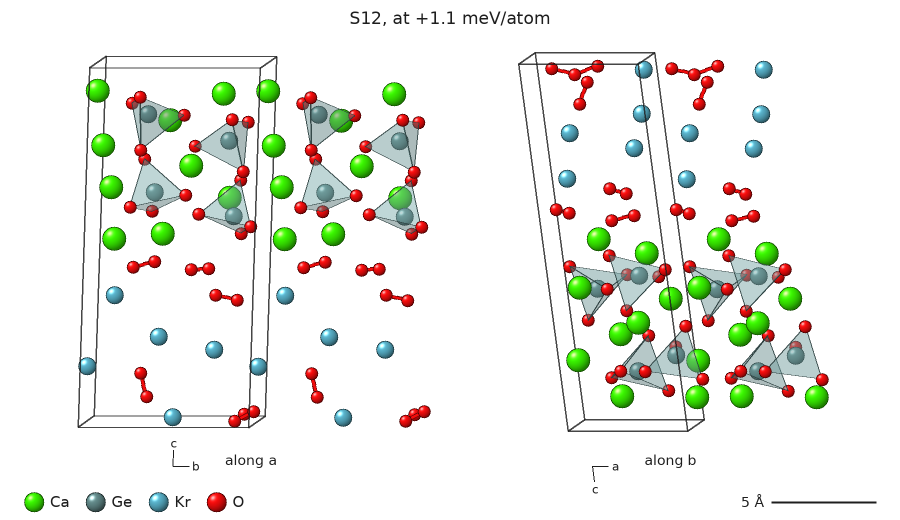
S12, at +1.1 meV/atom, seen along a (left) and along b (right), with its conventional cell outlined. Polyhedra are drawn round Ge, and the bonds of Ca are left out.

S13, with 45 atoms in the cell that was calculated:
P1; a 5.779, b 8.305, c 18.185, α 85.9, β 81.9, γ 88.5
Ca 0.885 0.929 0.762
Ca 0.187 0.235 0.614
Ca 0.493 0.857 0.663
Ca 0.165 0.924 0.505
Ca 0.165 0.556 0.819
Ca 0.682 0.398 0.715
Ca 0.704 0.592 0.532
Ca 0.711 0.186 0.904
Ca 0.166 0.867 0.931
Ge 0.299 0.129 0.793
Ge 0.088 0.664 0.630
Ge 0.695 0.167 0.580
Ge 0.659 0.630 0.851
Kr 0.065 0.346 0.017
Kr 0.511 0.322 0.202
Kr 0.974 0.589 0.271
Kr 0.027 0.023 0.182
Kr 0.459 0.908 0.332
O 0.608 0.921 0.020
O 0.758 0.121 0.673
O 0.350 0.712 0.572
O 0.617 0.681 0.758
O 0.047 0.078 0.857
O 0.529 0.035 0.833
O 0.496 0.501 0.414
O 0.874 0.796 0.438
O 0.237 0.052 0.713
O 0.319 0.649 0.097
O 0.388 0.643 0.905
O 0.335 0.335 0.778
O 0.154 0.712 0.073
O 0.468 0.049 0.559
O 0.966 0.160 0.525
O 0.016 0.183 0.352
O 0.435 0.017 0.999
O 0.783 0.432 0.845
O 0.810 0.215 0.365
O 0.041 0.684 0.448
O 0.816 0.994 0.006
O 0.555 0.359 0.589
O 0.985 0.471 0.626
O 0.890 0.744 0.872
O 0.140 0.716 0.717
O 0.872 0.791 0.596
O 0.354 0.397 0.416
Ca has 5 to 7 O at 2.19–2.74 Å (uncounted ones from 2.73); Ge has 4 O at 1.72–1.79 Å; O–O contacts of 1.20–1.35 Å.
Volume 19.15 Å³/atom. Energy +1.1 meV/atom.
By those neighbours, the Ca polyhedra share corners, edges and faces with one another and form sheets; no two Ge share an anion; no two Kr share an anion. All the bonds between cations and anions together form isolated groups and sheets.

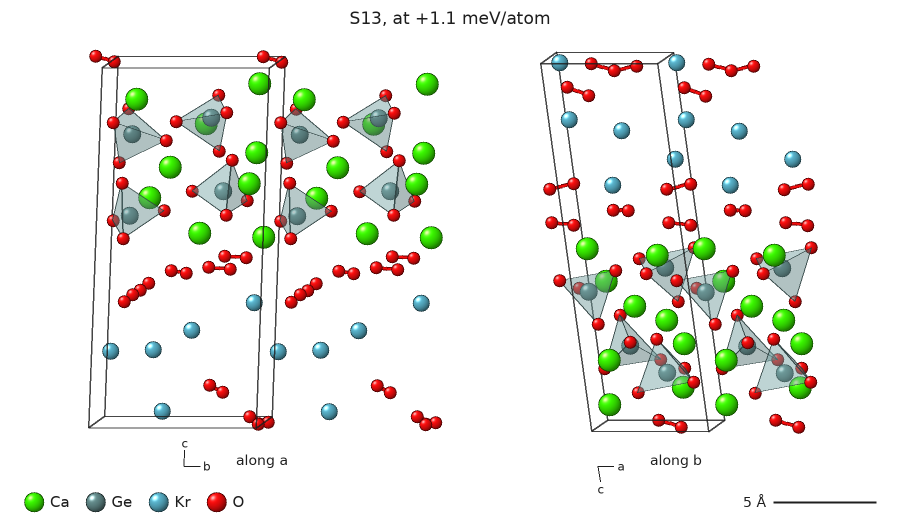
S13, at +1.1 meV/atom, seen along a (left) and along b (right), with its conventional cell outlined. Polyhedra are drawn round Ge, and the bonds of Ca are left out.

S14, with 45 atoms in the cell that was calculated:
P1; a 5.778, b 8.300, c 18.178, α 97.4, β 92.5, γ 91.5
Ca 0.092 0.939 0.240
Ca 0.876 0.265 0.387
Ca 0.542 0.880 0.339
Ca 0.962 0.969 0.497
Ca 0.779 0.557 0.183
Ca 0.323 0.414 0.287
Ca 0.407 0.633 0.469
Ca 0.182 0.176 0.098
Ca 0.713 0.854 0.072
Ge 0.659 0.135 0.209
Ge 0.966 0.691 0.371
Ge 0.388 0.202 0.422
Ge 0.266 0.628 0.151
Kr 0.773 0.326 0.985
Kr 0.288 0.691 0.734
Kr 0.795 0.418 0.781
Kr 0.278 0.132 0.834
Kr 0.766 0.983 0.669
O 0.215 0.894 0.982
O 0.271 0.143 0.329
O 0.738 0.747 0.430
O 0.362 0.692 0.244
O 0.873 0.075 0.145
O 0.405 0.035 0.169
O 0.691 0.559 0.586
O 0.294 0.851 0.563
O 0.769 0.068 0.289
O 0.449 0.610 0.915
O 0.506 0.634 0.097
O 0.634 0.343 0.225
O 0.268 0.539 0.924
O 0.627 0.086 0.442
O 0.149 0.201 0.476
O 0.212 0.244 0.653
O 0.402 0.991 0.004
O 0.146 0.430 0.157
O 0.392 0.297 0.634
O 0.121 0.737 0.554
O 0.017 0.970 0.997
O 0.522 0.392 0.412
O 0.071 0.499 0.375
O 0.023 0.738 0.129
O 0.863 0.731 0.285
O 0.201 0.823 0.405
O 0.832 0.454 0.582
Ca has 5 to 7 O at 2.19–2.74 Å (uncounted ones from 2.73); Ge has 4 O at 1.72–1.79 Å; O–O contacts of 1.20–1.35 Å.
Volume 19.18 Å³/atom. Energy +1.2 meV/atom.
By those neighbours, the Ca polyhedra share corners, edges and faces with one another and form sheets; no two Ge share an anion; no two Kr share an anion. All the bonds between cations and anions together form isolated groups and sheets.

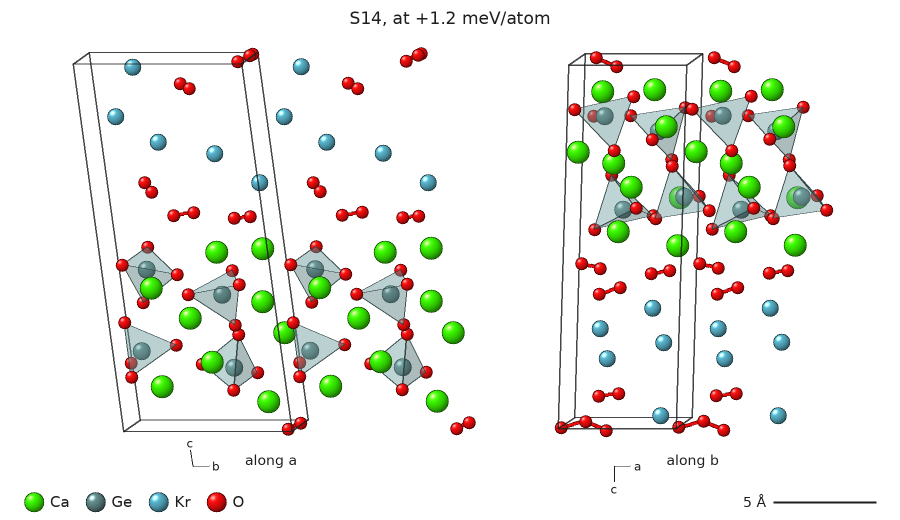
S14, at +1.2 meV/atom, seen along a (left) and along b (right), with its conventional cell outlined. Polyhedra are drawn round Ge, and the bonds of Ca are left out.

S15, with 45 atoms in the cell that was calculated:
P1; a 5.783, b 8.295, c 17.957, α 91.5, β 90.3, γ 91.3
Ca 0.399 0.990 0.244
Ca 0.165 0.282 0.391
Ca 0.837 0.909 0.343
Ca 0.238 0.962 0.501
Ca 0.095 0.622 0.186
Ca 0.624 0.454 0.291
Ca 0.685 0.632 0.474
Ca 0.506 0.260 0.100
Ca 0.044 0.943 0.074
Ge 0.971 0.194 0.212
Ge 0.257 0.712 0.376
Ge 0.672 0.212 0.426
Ge 0.586 0.699 0.154
Kr 0.079 0.428 0.990
Kr 0.020 0.825 0.883
Kr 0.044 0.382 0.774
Kr 0.524 0.695 0.751
Kr 0.004 0.965 0.667
O 0.557 0.002 0.985
O 0.567 0.174 0.333
O 0.022 0.755 0.434
O 0.670 0.742 0.248
O 0.191 0.148 0.148
O 0.720 0.105 0.173
O 0.956 0.530 0.589
O 0.559 0.827 0.568
O 0.070 0.107 0.293
O 0.550 0.309 0.875
O 0.833 0.718 0.100
O 0.946 0.398 0.229
O 0.547 0.182 0.840
O 0.910 0.091 0.447
O 0.427 0.199 0.481
O 0.484 0.194 0.659
O 0.741 0.095 0.007
O 0.466 0.500 0.160
O 0.586 0.319 0.648
O 0.387 0.716 0.559
O 0.358 0.076 0.000
O 0.808 0.404 0.416
O 0.362 0.519 0.379
O 0.345 0.815 0.133
O 0.165 0.773 0.289
O 0.487 0.836 0.410
O 0.094 0.424 0.582
Ca has 5 to 7 O at 2.19–2.73 Å (uncounted ones from 2.71); Ge has 4 O at 1.73–1.79 Å; O–O contacts of 1.20–1.35 Å.
Volume 19.13 Å³/atom. Energy +1.2 meV/atom.

S18, with 45 atoms in the cell that was calculated:
P1; a 5.774, b 8.293, c 18.216, α 88.6, β 88.8, γ 88.5
Ca 0.577 0.964 0.753
Ca 0.824 0.255 0.607
Ca 0.147 0.882 0.655
Ca 0.759 0.934 0.499
Ca 0.879 0.596 0.809
Ca 0.356 0.428 0.706
Ca 0.311 0.604 0.526
Ca 0.457 0.235 0.894
Ca 0.920 0.917 0.919
Ge 0.003 0.167 0.784
Ge 0.730 0.685 0.622
Ge 0.319 0.184 0.573
Ge 0.384 0.673 0.841
Kr 0.848 0.412 0.008
Kr 0.449 0.151 0.173
Kr 0.943 0.808 0.113
Kr 0.914 0.951 0.323
Kr 0.433 0.658 0.249
O 0.396 0.977 0.006
O 0.417 0.147 0.664
O 0.970 0.727 0.565
O 0.306 0.715 0.749
O 0.776 0.122 0.847
O 0.249 0.077 0.823
O 0.057 0.502 0.412
O 0.438 0.802 0.432
O 0.911 0.081 0.704
O 0.941 0.419 0.195
O 0.133 0.691 0.894
O 0.033 0.371 0.768
O 0.954 0.357 0.255
O 0.084 0.064 0.552
O 0.569 0.171 0.519
O 0.352 0.185 0.361
O 0.214 0.073 0.986
O 0.506 0.474 0.834
O 0.474 0.301 0.354
O 0.611 0.690 0.441
O 0.598 0.050 0.993
O 0.182 0.377 0.582
O 0.626 0.492 0.618
O 0.623 0.789 0.862
O 0.814 0.746 0.708
O 0.502 0.809 0.589
O 0.917 0.399 0.420
Ca has 5 to 7 O at 2.19–2.74 Å (uncounted ones from 2.72); Ge has 4 O at 1.72–1.79 Å; O–O contacts of 1.20–1.35 Å.
Volume 19.37 Å³/atom. Energy +1.2 meV/atom.
By those neighbours, the Ca polyhedra share corners, edges and faces with one another and form sheets; no two Ge share an anion; no two Kr share an anion. All the bonds between cations and anions together form isolated groups and sheets.

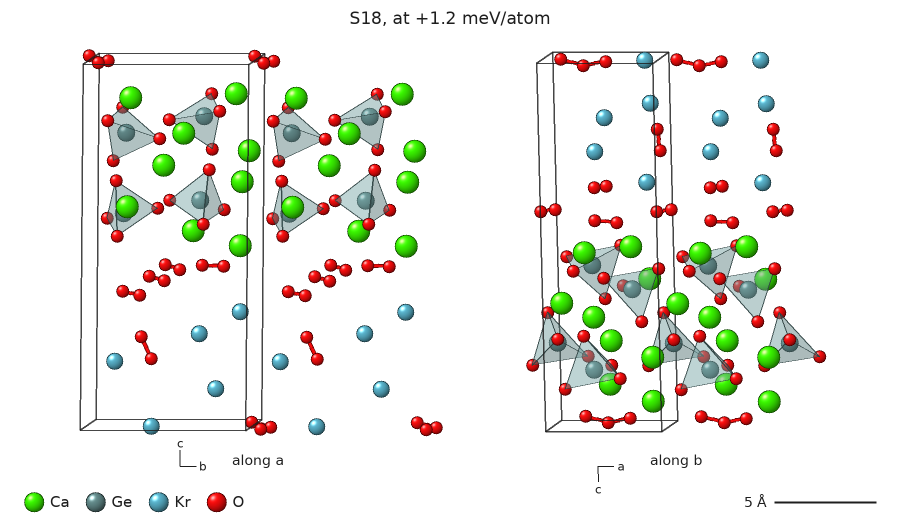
S18, at +1.2 meV/atom, seen along a (left) and along b (right), with its conventional cell outlined. Polyhedra are drawn round Ge, and the bonds of Ca are left out.

S36, with 45 atoms in the cell that was calculated:
P1; a 5.772, b 8.295, c 18.866, α 101.1, β 98.0, γ 91.4
Ca 0.506 0.001 0.249
Ca 0.810 0.783 0.394
Ca 0.116 0.132 0.346
Ca 0.788 0.157 0.501
Ca 0.786 0.341 0.193
Ca 0.305 0.561 0.295
Ca 0.330 0.475 0.475
Ca 0.330 0.661 0.109
Ca 0.783 0.965 0.083
Ge 0.920 0.783 0.218
Ge 0.712 0.345 0.379
Ge 0.319 0.870 0.428
Ge 0.279 0.249 0.161
Kr 0.699 0.438 0.997
Kr 0.719 0.995 0.899
Kr 0.174 0.704 0.819
Kr 0.188 0.241 0.836
Kr 0.573 0.993 0.683
O 0.226 0.864 0.998
O 0.383 0.863 0.337
O 0.975 0.331 0.436
O 0.237 0.252 0.253
O 0.667 0.797 0.156
O 0.150 0.854 0.179
O 0.063 0.228 0.635
O 0.647 0.447 0.743
O 0.860 0.908 0.297
O 0.669 0.433 0.557
O 0.509 0.122 0.141
O 0.957 0.586 0.233
O 0.500 0.328 0.568
O 0.092 0.001 0.448
O 0.591 0.909 0.482
O 0.100 0.678 0.580
O 0.051 0.778 0.017
O 0.006 0.204 0.108
O 0.032 0.719 0.638
O 0.115 0.365 0.670
O 0.432 0.795 0.010
O 0.179 0.672 0.417
O 0.609 0.540 0.382
O 0.404 0.450 0.168
O 0.762 0.242 0.294
O 0.496 0.239 0.412
O 0.621 0.574 0.721
Ca has 5 to 7 O at 2.19–2.73 Å (uncounted ones from 2.75); Ge has 4 O at 1.72–1.79 Å; O–O contacts of 1.20–1.35 Å.
Volume 19.48 Å³/atom. Energy +1.7 meV/atom.
By those neighbours, the Ca polyhedra share corners, edges and faces with one another and form sheets; no two Ge share an anion; no two Kr share an anion. All the bonds between cations and anions together form isolated groups and sheets.

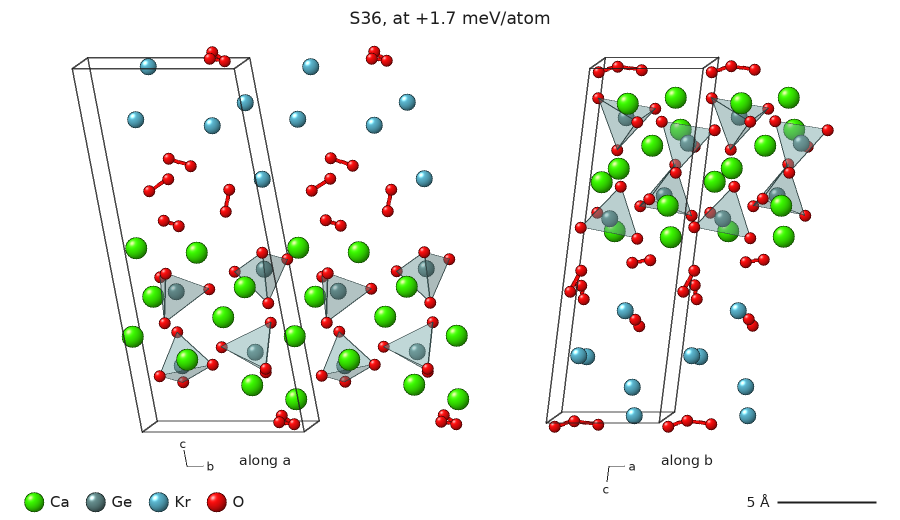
S36, at +1.7 meV/atom, seen along a (left) and along b (right), with its conventional cell outlined. Polyhedra are drawn round Ge, and the bonds of Ca are left out.

S48, with 45 atoms in the cell that was calculated:
P1; a 5.775, b 8.285, c 19.188, α 100.9, β 98.2, γ 91.3
Ca 0.711 0.173 0.243
Ca 0.544 0.520 0.385
Ca 0.193 0.129 0.339
Ca 0.668 0.241 0.491
Ca 0.378 0.785 0.188
Ca 0.956 0.655 0.289
Ca 0.100 0.899 0.464
Ca 0.754 0.390 0.105
Ca 0.274 0.063 0.080
Ge 0.267 0.364 0.212
Ge 0.628 0.944 0.371
Ge 0.067 0.462 0.419
Ge 0.855 0.848 0.157
Kr 0.043 0.977 0.724
Kr 0.158 0.836 0.912
Kr 0.668 0.572 0.966
Kr 0.469 0.767 0.589
Kr 0.590 0.661 0.778
O 0.747 0.094 0.991
O 0.918 0.389 0.329
O 0.419 0.009 0.427
O 0.984 0.926 0.247
O 0.460 0.295 0.151
O 0.001 0.258 0.174
O 0.896 0.482 0.644
O 0.104 0.355 0.874
O 0.403 0.309 0.290
O 0.473 0.282 0.616
O 0.604 0.957 0.136
O 0.244 0.574 0.227
O 0.495 0.219 0.668
O 0.315 0.350 0.439
O 0.848 0.471 0.472
O 0.840 0.016 0.546
O 0.942 0.193 0.014
O 0.077 0.845 0.104
O 0.022 0.127 0.557
O 0.100 0.528 0.655
O 0.555 0.172 0.007
O 0.197 0.651 0.408
O 0.734 0.752 0.374
O 0.735 0.652 0.164
O 0.498 0.973 0.287
O 0.875 0.080 0.403
O 0.123 0.407 0.820
Ca has 5 to 7 O at 2.19–2.72 Å (uncounted ones from 2.75); Ge has 4 O at 1.72–1.79 Å; O–O contacts of 1.20–1.35 Å.
Volume 19.80 Å³/atom. Energy +2.2 meV/atom.
By those neighbours, the Ca polyhedra share corners, edges and faces with one another and form sheets; no two Ge share an anion; no two Kr share an anion. All the bonds between cations and anions together form isolated groups and sheets.

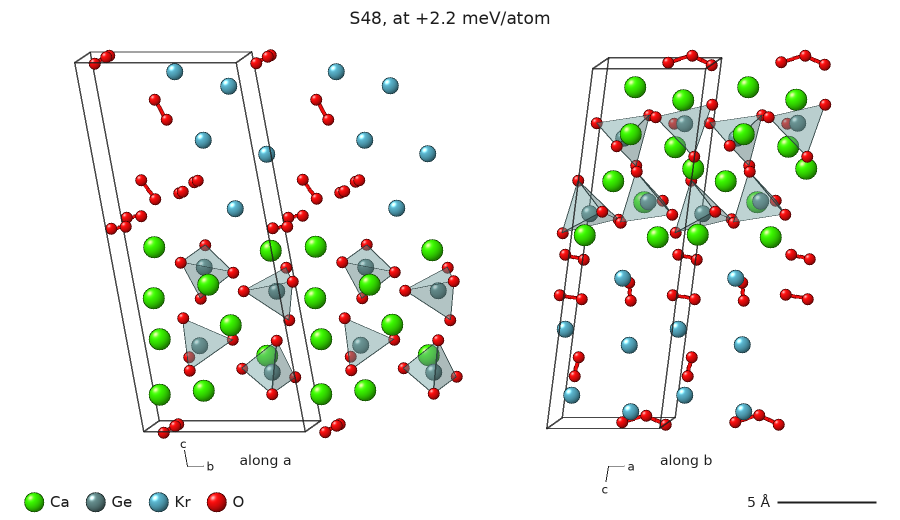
S48, at +2.2 meV/atom, seen along a (left) and along b (right), with its conventional cell outlined. Polyhedra are drawn round Ge, and the bonds of Ca are left out.

S53, with 45 atoms in the cell that was calculated:
P1; a 5.773, b 8.282, c 19.438, α 80.6, β 81.6, γ 88.7
Ca 0.539 0.176 0.760
Ca 0.842 0.511 0.620
Ca 0.148 0.124 0.665
Ca 0.820 0.225 0.516
Ca 0.818 0.792 0.813
Ca 0.337 0.654 0.715
Ca 0.362 0.885 0.541
Ca 0.364 0.404 0.895
Ca 0.815 0.077 0.920
Ge 0.953 0.370 0.790
Ge 0.744 0.937 0.634
Ge 0.351 0.452 0.587
Ge 0.310 0.857 0.844
Kr 0.678 0.931 0.290
Kr 0.761 0.870 0.091
Kr 0.292 0.599 0.036
Kr 0.125 0.729 0.417
Kr 0.227 0.145 0.174
O 0.260 0.111 0.003
O 0.416 0.385 0.674
O 0.007 0.998 0.579
O 0.268 0.929 0.756
O 0.702 0.305 0.851
O 0.185 0.269 0.827
O 0.737 0.470 0.346
O 0.764 0.373 0.104
O 0.892 0.308 0.713
O 0.126 0.266 0.395
O 0.541 0.968 0.864
O 0.988 0.579 0.774
O 0.158 0.185 0.348
O 0.123 0.338 0.567
O 0.622 0.457 0.534
O 0.703 0.994 0.461
O 0.086 0.211 0.983
O 0.038 0.859 0.896
O 0.533 0.106 0.451
O 0.546 0.487 0.328
O 0.467 0.190 0.991
O 0.210 0.641 0.597
O 0.640 0.745 0.631
O 0.437 0.661 0.838
O 0.793 0.973 0.716
O 0.528 0.071 0.602
O 0.713 0.428 0.158
Ca has 5 to 7 O at 2.18–2.73 Å; Ge has 4 O at 1.72–1.79 Å; O–O contacts of 1.20–1.35 Å.
Volume 20.16 Å³/atom. Energy +2.3 meV/atom.
By those neighbours, the Ca polyhedra share corners, edges and faces with one another and form sheets; no two Ge share an anion; no two Kr share an anion. All the bonds between cations and anions together form isolated groups and sheets.

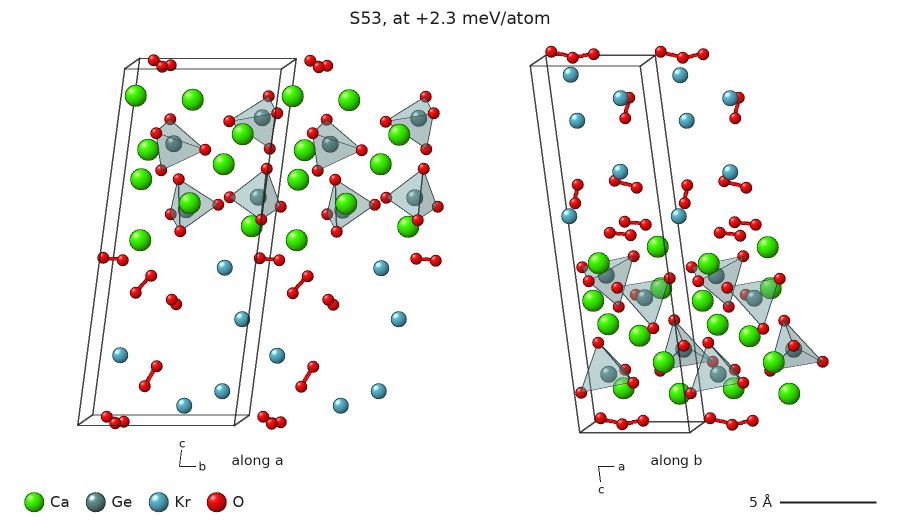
S53, at +2.3 meV/atom, seen along a (left) and along b (right), with its conventional cell outlined. Polyhedra are drawn round Ge, and the bonds of Ca are left out.

S66, with 45 atoms in the cell that was calculated:
P1; a 5.767, b 8.280, c 18.863, α 98.0, β 91.7, γ 91.5
Ca 0.066 0.191 0.263
Ca 0.846 0.519 0.405
Ca 0.512 0.134 0.358
Ca 0.930 0.227 0.511
Ca 0.753 0.810 0.208
Ca 0.294 0.668 0.309
Ca 0.371 0.888 0.485
Ca 0.166 0.426 0.126
Ca 0.695 0.102 0.100
Ge 0.635 0.386 0.232
Ge 0.935 0.946 0.391
Ge 0.357 0.458 0.438
Ge 0.243 0.878 0.177
Kr 0.255 0.492 0.908
Kr 0.806 0.797 0.969
Kr 0.178 0.913 0.746
Kr 0.699 0.156 0.861
Kr 0.671 0.728 0.611
O 0.191 0.466 0.671
O 0.240 0.395 0.349
O 0.704 0.003 0.447
O 0.338 0.943 0.266
O 0.852 0.326 0.171
O 0.383 0.283 0.194
O 0.710 0.187 0.683
O 0.257 0.105 0.577
O 0.740 0.322 0.310
O 0.642 0.661 0.789
O 0.485 0.882 0.124
O 0.602 0.594 0.246
O 0.762 0.544 0.786
O 0.596 0.343 0.458
O 0.117 0.460 0.492
O 0.201 0.145 0.012
O 0.389 0.240 0.035
O 0.119 0.681 0.183
O 0.004 0.223 0.028
O 0.079 0.994 0.566
O 0.234 0.390 0.719
O 0.491 0.648 0.427
O 0.040 0.753 0.394
O 0.001 0.990 0.157
O 0.837 0.985 0.307
O 0.170 0.078 0.423
O 0.708 0.275 0.637
Ca has 5 to 7 O at 2.19–2.73 Å; Ge has 4 O at 1.72–1.79 Å; O–O contacts of 1.20–1.35 Å.
Volume 19.80 Å³/atom. Energy +2.6 meV/atom.
By those neighbours, the Ca polyhedra share corners, edges and faces with one another and form sheets; no two Ge share an anion; no two Kr share an anion. All the bonds between cations and anions together form isolated groups and sheets.

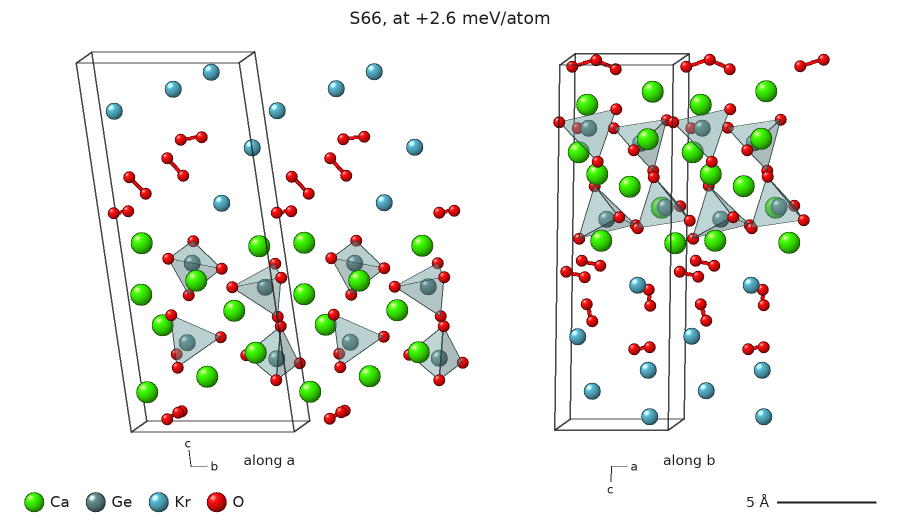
S66, at +2.6 meV/atom, seen along a (left) and along b (right), with its conventional cell outlined. Polyhedra are drawn round Ge, and the bonds of Ca are left out.

S71, with 45 atoms in the cell that was calculated:
P1; a 5.783, b 8.283, c 18.723, α 97.3, β 91.0, γ 91.5
Ca 0.070 0.303 0.241
Ca 0.841 0.629 0.384
Ca 0.511 0.245 0.336
Ca 0.920 0.331 0.490
Ca 0.761 0.922 0.185
Ca 0.296 0.778 0.286
Ca 0.364 0.995 0.463
Ca 0.175 0.541 0.102
Ca 0.700 0.222 0.079
Ge 0.642 0.499 0.210
Ge 0.932 0.054 0.368
Ge 0.351 0.565 0.416
Ge 0.249 0.993 0.154
Kr 0.736 0.693 0.001
Kr 0.707 0.817 0.796
Kr 0.625 0.862 0.597
Kr 0.221 0.590 0.876
Kr 0.714 0.293 0.825
O 0.210 0.257 0.990
O 0.243 0.505 0.326
O 0.699 0.110 0.425
O 0.338 0.056 0.245
O 0.864 0.441 0.149
O 0.395 0.396 0.170
O 0.101 0.629 0.638
O 0.242 0.210 0.555
O 0.743 0.433 0.289
O 0.122 0.046 0.702
O 0.494 0.000 0.102
O 0.608 0.707 0.224
O 0.228 0.175 0.712
O 0.589 0.450 0.437
O 0.108 0.565 0.470
O 0.580 0.445 0.650
O 0.396 0.354 0.010
O 0.129 0.795 0.160
O 0.713 0.349 0.621
O 0.069 0.097 0.544
O 0.012 0.335 0.005
O 0.485 0.756 0.406
O 0.037 0.862 0.371
O 0.008 0.104 0.134
O 0.835 0.096 0.284
O 0.164 0.186 0.401
O 0.138 0.602 0.699
Ca has 5 to 7 O at 2.19–2.71 Å (uncounted ones from 2.74); Ge has 4 O at 1.72–1.79 Å; O–O contacts of 1.20–1.35 Å.
Volume 19.76 Å³/atom. Energy +2.7 meV/atom.
By those neighbours, the Ca polyhedra share corners, edges and faces with one another and form sheets; no two Ge share an anion; no two Kr share an anion. All the bonds between cations and anions together form isolated groups and sheets.

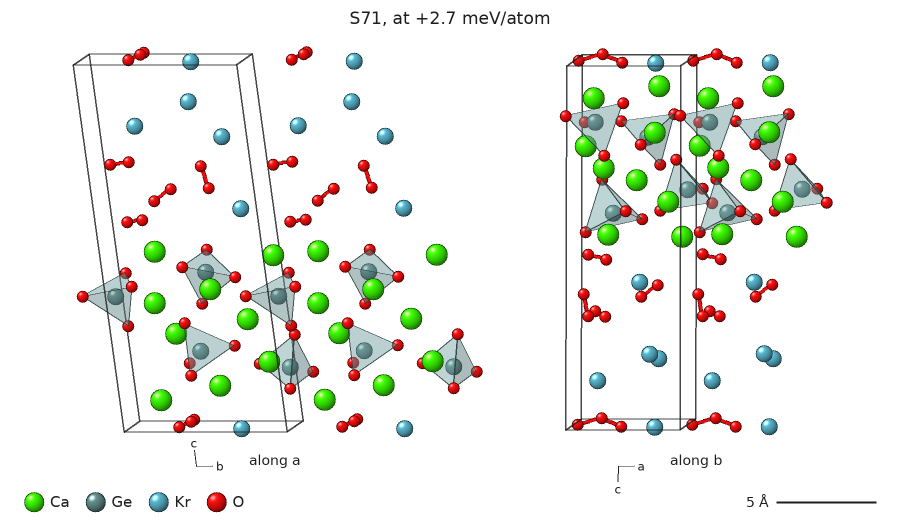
S71, at +2.7 meV/atom, seen along a (left) and along b (right), with its conventional cell outlined. Polyhedra are drawn round Ge, and the bonds of Ca are left out.

The lowest state's formation energy from the elements is -1.826 eV per atom. It lies at +127.2 meV/atom against the lowest mixture of the competing phases that were tried. At 0 K in this potential, Ca9Ge4Kr5O27 is unstable against decomposition into Ca2GeO4, Kr, CaO2 and O2. In this potential, at 100 K Ca9Ge4Kr5O27 is unstable, and would split into Ca2GeO4, CaO2, Kr and O2 gas; at 200, 300, 450, 600, 750 and 900 K it is unstable, and would split into Ca2GeO4, CaO, Kr gas and O2 gas.
